# Isotope shifts of the vibrations: Be6Si2SeCl24, polymorph F2

The nominal charges in Be6Si2SeCl24 are Be +2, Si +4, Se +4 and Cl -1.

The state of this polymorph that was run is F2-1.

The modes are from r²SCAN+rVV10, in our DFT code.

Changing an isotope changes the masses and leaves the force constants alone, so the shifts show which atoms each line belongs to. The dynamical matrix was built again from the force constants that were calculated for the vibrations at Γ, with each of the elements below in turn given another mass, and modes were paired by the overlap of their eigenvectors. A star marks a pair whose squared overlap is under 0.7, where the new mass mixes neighbouring modes and the shift means little. The masses are physical constants.

| Element | Usual mass (amu) | Substituted mass (amu) |
| --- | --- | --- |
| Si | 28.085 | 29.974 |
| Cl | 35.450 | 36.966 |
| Se | 78.971 | 81.917 |

| cm⁻¹ | Symmetry | Si's share (%), and shift with ³⁰Si (cm⁻¹) | Cl's share (%), and shift with ³⁷Cl (cm⁻¹) | Se's share (%), and shift with ⁸²Se (cm⁻¹) |
| --- | --- | --- | --- | --- |
| 33.3 | A | 6, -0.06 | 87, -0.60 | 4, -0.03 |
| 33.8 | A | 2, -0.03 | 83, -0.59 | 11, -0.07 |
| 36.5 | A | 6, -0.07 | 82, -0.62 | 10, -0.07 |
| 39.8 | A | 7, -0.10 | 86, -0.71 | 4, -0.03 |
| 40.8 | A | 5, -0.07 | 85, -0.72 | 5, -0.04 |
| 43.2 | A | 6, -0.08 | 85, -0.76 | 4, -0.03 |
| 50.8 | A | 1, -0.02 | 95, -1.00 | 2, -0.02 |
| 51.9 | A | 1, -0.02 | 93, -1.00 | 1, -0.01 |
| 54.6 | A | 7, -0.13 | 86, -0.98 | 5, -0.06 |
| 56.7 | A | 2, -0.04 | 96, -1.13 | 0, 0.00 |
| 57.5 | A | 7, -0.13 | 90, -1.08 | 1, -0.01 |
| 58.3 | A | 1, -0.02 | 97, -1.17 | 0, 0.00 |
| 61.6 | A | 4, -0.08 | 91, -1.16 | 3, -0.03 |
| 61.9 | A | 4, -0.09 | 90, -1.16 | 3, -0.03 |
| 65.8 | A | 4, -0.09 | 90, -1.24 | 4, -0.06 |
| 66.9 | A | 9, -0.20 | 88, -1.22 | 2, -0.03 |
| 67.7 | A | 4, -0.10 | 93, -1.30 | 2, -0.02 |
| 69.7 | A | 2, -0.05 | 87, -1.27 | 9, -0.12 |
| 71.5 | A | 4, -0.10 | 91, -1.35 | 3, -0.04 |
| 73.9 | A | 2, -0.05 | 93, -1.42 | 5, -0.07 |
| 74.6 | A | 2, -0.04 | 88, -1.36 | 7, -0.09 |
| 76.5 | A | 1, -0.02 | 92, -1.45 | 7, -0.09 |
| 81.8 | A | 1, -0.01 | 98, -1.66 | 1, -0.02 |
| 92.9 | A | 0, -0.01 | 99, -1.90 | 1, -0.01 |
| 94.3 | A | 0, 0.00 | 99, -1.93 | 1, -0.02 |
| 105.1 | A | 0, 0.00 | 93, -2.02 | 7, -0.13 |
| 119.3 | A | 0, 0.00 | 89, -2.22 | 0, -0.01 |
| 120.2 | A | 0, 0.00 | 88, -2.20 | 0, -0.01 |
| 121.1 | A | 0, 0.00 | 86, -2.17 | 2, -0.05 |
| 121.6 | A | 0, 0.00 | 87, -2.21 | 0, 0.00 |
| 124.7 | A | 0, 0.00 | 80, -2.06 | 18, -0.41 |
| 126.5 | A | 0, 0.00 | 91, -2.40 | 0, 0.00 |
| 127.1 | A | 0, 0.00 | 92, -2.43 | 1, -0.03 |
| 129.9 | A | 0, 0.00 | 96, -2.58 | 0, 0.00 |
| 131.2 | A | 0, 0.00 | 97, -2.65 | 0, 0.00 |
| 142.0 | A | 0, 0.00 | 100, -2.93 | 0, -0.01 |
| 150.5 | A | 0, -0.01 | 100, -3.11 | 0, 0.00 |
| 155.1 | A | 0, -0.01 | 100, -3.20 | 0, 0.00 |
| 156.4 | A | 0, 0.00 | 100, -3.24 | 0, 0.00 |
| 159.0 | A | 0, 0.00 | 100, -3.29 | 0, 0.00 |
| 160.6 | A | 0, 0.00 | 100, -3.31 | 0, -0.01 |
| 168.5 | A | 0, 0.00 | 96, -3.36 | 0, 0.00 |
| 173.6 | A | 0, -0.01 | 91, -3.33 | 6, -0.27 |
| 174.1 | A | 0, 0.00 | 87, -3.13 | 1, -0.04 |
| 175.8 | A | 0, 0.00 | 79, -2.85 | 19, -0.52 |
| 176.6 | A | 0, 0.00 | 87, -3.20 | 0, 0.00 |
| 186.1 | A | 0, 0.00 | 87, -3.36 | 13, -0.45 |
| 208.0 | A | 0, -0.01 | 94, -4.07 | 0, 0.00 |
| 208.5 | A | 0, 0.00 | 94, -4.08 | 0, 0.00 |
| 209.4 | A | 1, -0.06 | 94, -4.08 | 0, 0.00 |
| 209.6 | A | 0, -0.01 | 94, -4.10 | 0, 0.00 |
| 214.7 | A | 18, -1.24 | 82, -3.68 | 0, 0.00 |
| 216.3 | A | 16, -1.15 | 84, -3.77 | 0, 0.00 |
| 217.8 | A | 16, -1.17 | 84, -3.79 | 0, 0.00 |
| 219.5 | A | 14, -1.07 | 85, -3.89 | 0, 0.00 |
| 221.1 | A | 8, -0.91 | 89, -4.16 | 0, 0.00 |
| 221.9 | A | 1, -0.07 | 94, -4.31 | 0, 0.00 |
| 222.0 | A | 9, -0.37 | 88, -4.01 | 0, 0.00 |
| 224.5 | A | 16, -1.16 | 84, -3.92 | 0, -0.01 |
| 269.2 | A | 0, 0.00 | 97, -5.40 | 3, -0.18 |
| 272.5 | A | 0, 0.00 | 54, -3.02 | 45, -2.20 |
| 280.3 | A | 0, 0.00 | 100, -5.80 | 0, 0.00 |
| 287.6 | A | 0, 0.00 | 94, -5.63 | 0, 0.00 |
| 316.5 | A | 0, 0.00 | 99, -6.47 | 0, 0.00 |
| 318.4 | A | 0, 0.00 | 98, -6.49 | 0, 0.00 |
| 331.6 | A | 0, 0.00 | 100, -6.84 | 0, 0.00 |
| 332.6 | A | 0, 0.00 | 99, -6.85 | 0, 0.00 |
| 336.9 | A | 0, 0.00 | 100, -6.98 | 0, 0.00 |
| 368.5 | A | 0, 0.00 | 64, -4.88 | 36, -2.36 |
| 389.5 | A | 0, -0.01 | 73, -5.85 | 27, -1.88 |
| 415.1 | A | 0, -0.02 | 100, -8.58 | 0, 0.00 |
| 415.9 | A | 0, 0.00 | 18, -1.09 | 0, 0.00 |
| 416.4 | A | 0, 0.00 | 95, -8.65 | 0, 0.00 |
| 423.0 | A | 0, 0.00 | 13, -1.13 | 0, 0.00 |
| 434.4 | A | 0, 0.00 | 12, -1.07 | 0, 0.00 |
| 435.9 | A | 0, 0.00 | 11, -1.02 | 0, 0.00 |
| 437.4 | A | 0, 0.00 | 11, -1.02 | 0, 0.00 |
| 439.9 | A | 0, 0.00 | 12, -1.04 | 0, 0.00 |
| 491.7 | A | 0, 0.00 | 11, -1.16 | 0, 0.00 |
| 573.1 | A | 35, -8.73 | 24, -2.97 | 0, -0.01 |
| 577.7 | A | 11, -1.80 | 18, -2.07 | 0, -0.02 |
| 583.3 | A | 30, -5.70 | 23, -2.69 | 0, -0.01 |
| 587.0 | A | 24, -6.87 | 23, -2.83 | 0, 0.00 |
| 590.1 | A | 33, -6.63* | 25, -3.04 | 0, 0.00 |
| 591.4 | A | 35, -9.24* | 26, -3.21 | 0, 0.00 |
| 597.0 | A | 41, -6.60* | 27, -3.37 | 0, 0.00 |
| 598.8 | A | 14, 0.57* | 19, -2.30 | 0, 0.00 |
| 600.6 | A | 30, -5.30 | 24, -2.92 | 0, 0.00 |
| 605.5 | A | 53, -10.78* | 30, -3.71 | 0, 0.00 |
| 612.8 | A | 18, -2.79 | 20, -2.51 | 0, 0.00 |
| 619.6 | A | 16, -2.14 | 17, -2.15 | 0, -0.02 |
| 626.9 | A | 29, -4.77 | 22, -2.75 | 0, 0.00 |
| 631.4 | A | 28, -4.40 | 22, -2.74 | 0, 0.00 |
| 666.9 | A | 0, -0.02 | 7, -0.97 | 0, 0.00 |
| 668.7 | A | 0, -0.04 | 7, -0.96 | 0, 0.00 |
| 695.7 | A | 0, -0.01 | 6, -0.81 | 0, 0.00 |

For a small change of mass, or a mode that the element dominates, and unless the mode mixes with a near one of its own symmetry, a shift is close to ω[√(1 − s(1 − m/m′)) − 1], where m and m′ are the two masses and s is the element's share of the kinetic energy. That is exact for a diatomic molecule, and for any mode to first order in the change of mass. For the mode at 573 cm⁻¹ (A) with ³⁰Si that is 573.1 × [√(1 − 0.346 × 0.0630) − 1] = -6.28 cm⁻¹, against -8.73 from the whole matrix. The shifts are harmonic, and leave out the change of volume and the disorder of a mixture of isotopes.

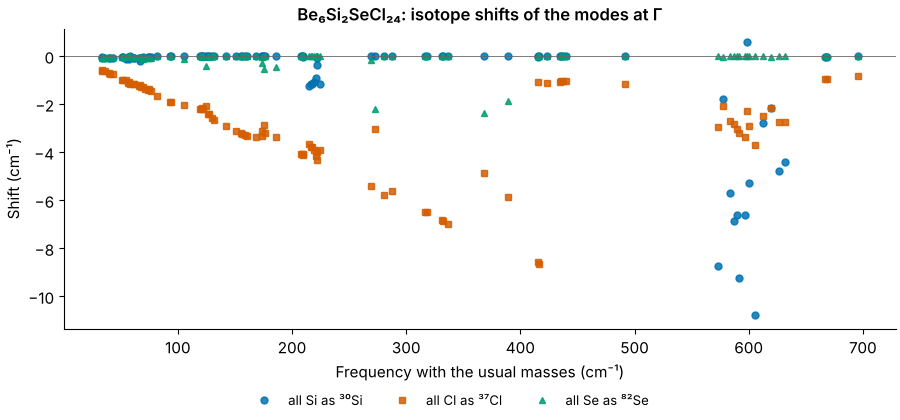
How far each real mode at Γ of polymorph F2 of Be6Si2SeCl24 moves when all atoms of one element are given another isotope's mass.

Further known sources of error: a numerical error that none of the above covers.
